# The vibrations of BaEuZnBr6

The nominal charges in BaEuZnBr6 are Ba +2, Eu +2, Zn +2 and Br -1. These are the harmonic vibrations of its low states, in a learned interatomic potential.

## S1, at 0.0 meV/atom

Harmonic phonons, in a supercell of 54 atoms: the mean frequency is 3.02 THz and the highest 7.20 THz.
This small supercell only interpolates most wave vectors, so imaginary modes in it are weak evidence of instability. They came out at q = (0.5, 0, 0.5), 0.56i THz (its cell is too large to follow); q = (0.5, 0, 0), 0.49i THz (its cell is too large to follow).
On the mesh, 0.2% of the modes came out below 0.3i THz. Imaginary modes count as real in what follows.
The zero-point energy is 18.7 meV/atom. The vibrational free energy is -68.0 meV/atom at 300 K and -462.2 at 900 K, with entropies of 5.70 and 8.97 k per atom.

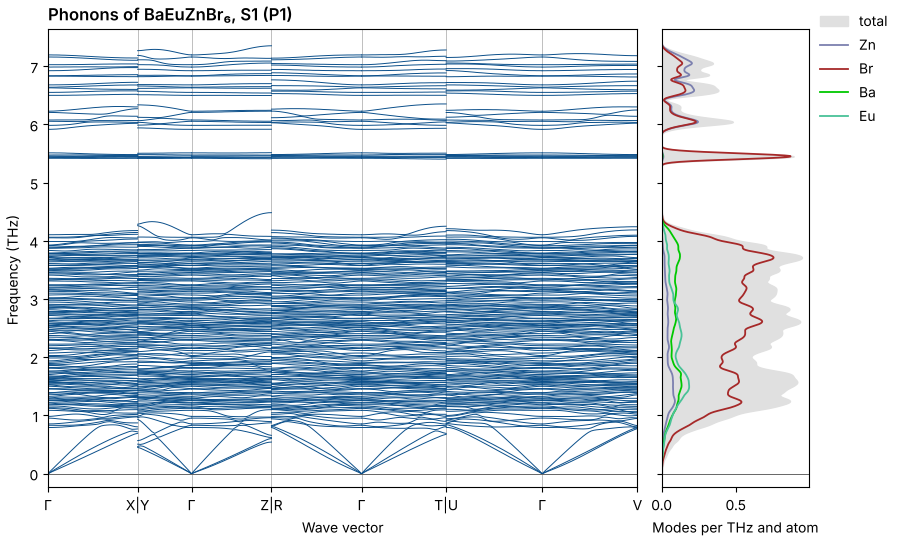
The phonon dispersion of S1, the lowest state, and its density of states by element, from finite displacements in a supercell of 432 atoms in the learned potential, with no splitting of longitudinal and transverse optical modes at Γ. No branch is imaginary. The search's smaller supercell had given 0.56i THz at q = (0.5, 0, 0.5), which this one doesn't bear out. The top tenth of the frequency range, which ends near 7.3 THz, is 59% Zn and 41% Br by kinetic energy, and the lowest 15% of the modes are 60% Br and 16% Eu.

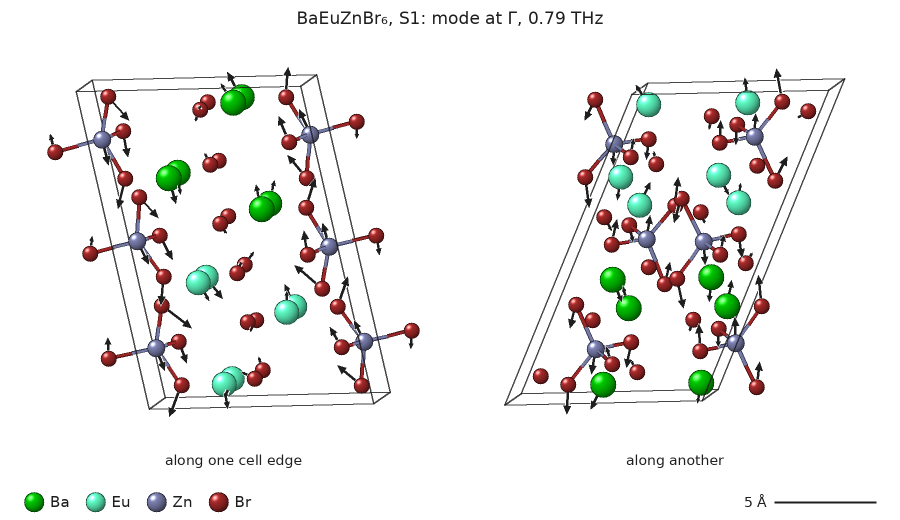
The lowest optical mode at Γ, in S1: 0.79 THz (26 cm⁻¹). By kinetic energy it is 67% Br, 12% Eu and 11% Ba. The arrows give the atoms' displacements, much enlarged and seen along two edges of the cell. Those under 15% of the largest are left out.

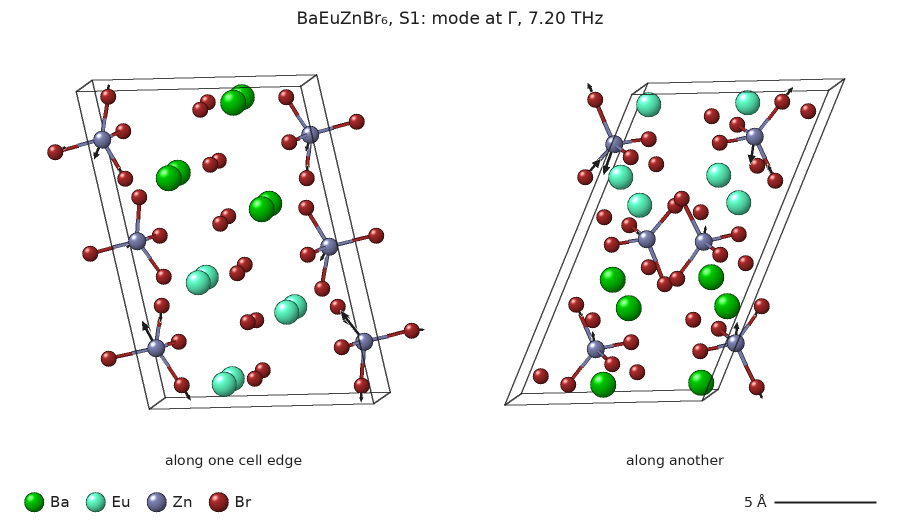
The highest mode at Γ, in S1: 7.20 THz (240 cm⁻¹). By kinetic energy it is 60% Zn and 39% Br. The arrows give the atoms' displacements, much enlarged and seen along two edges of the cell. Those under 15% of the largest are left out.
